# Growing a film: the amorphous limit and substrates: TaTi4NbVPS16Cl4, polymorph F1

The nominal charges in TaTi4NbVPS16Cl4 are Ta +5, Ti +4, Nb +5, V +5, P +5, S -2 and Cl -1.

Five copies of S1, of 112 atoms each, were melted in the learned potential at 3200 K, which is superheated and no melting point, and held there for 8 ps. Each liquid was relaxed as it stood, and also cooled from 2400 to 640 K at 55 K/ps and then relaxed.

To melt it, the crystal was expanded and heated in steps. The slowest element's mean square displacement in each step, as the median of the five, and then in each held liquid over its second half:
```
1200 K  0.23 Å²
1600 K  0.51 Å²
2000 K  0.61 Å²
2500 K  3.03 Å²
3200 K  10.24 Å²
in the liquids: 23.2 17.0 12.0 13.5 19.5 Å²
```

Energies in meV/atom at 0 K. Strongest Bragg peak (S1 has 0.99; above 0.5 not counted as a glass). Share of the nominal anions bonded to another one.
```
melt  quench   E - E(S1)  V/V(S1)  Bragg peak  paired anions
   1  at once     +261.5     1.22        0.14           0.30
   2  at once     +263.4     1.20        0.16           0.25
   3  at once     +236.4     1.23        0.16           0.26
   4  at once     +255.2     1.19        0.15           0.29
   5  at once     +259.9     1.22        0.14           0.30
   1  cooled      +176.0     1.27        0.20           0.19
   2  cooled      +185.7     1.30        0.25           0.23
   3  cooled      +180.9     1.31        0.17           0.23
   4  cooled      +159.9     1.25        0.18           0.21
   5  cooled      +168.8     1.34        0.23           0.23
at once: 5 glasses, lowest +236.4, mean +255.3, standard deviation 11.0
cooled: 5 glasses, lowest +159.9, mean +174.3, standard deviation 10.2
```

The samples are small and were cooled in picoseconds, so a real amorphous film would lie lower, and the limit is an upper bound. The standard deviation is between melts, and leaves out the error of the potential. Only lattices were compared, with nothing calculated of the interface or of reactions at it. Matches in large cells often arise by chance.

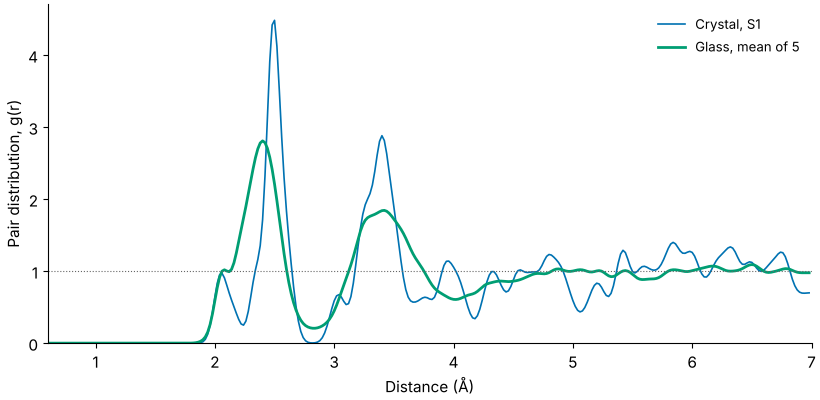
The pair distribution of all atoms in S1 and in the cooled glasses, broadened by 0.05 Å.

Each close polymorph's matches follow. Planes are indexed in the conventional cell on the first line, and a positive strain stretches the film.

```
F1: Pm, a b c 8.941 6.805 10.141, angles 90.0 115.2 90.0, from DFT, at this ordering's positions with shared sites taken as one
substrate  face        film plane  cells, film:substrate  area (Å²)  film's strains (%)
TiO2       (0 0 1)     (0 1 0)                       1:4       84.0  +2.76 -0.35
KCl        (0 0 1)     (0 0 1)                       2:6      116.5  -1.45 -2.88
substrates that match: 2 of 29
```

```
F2: Cm, a b c 17.887 6.796 10.145, angles 90.0 115.2 90.0, from DFT, at this ordering's positions with shared sites taken as one
substrate  face        film plane  cells, film:substrate  area (Å²)  film's strains (%)
Ge         (1 1 1)     (2 0 -1)                      1:5       69.2  +1.89 -2.75
GaAs       (1 1 1)     (2 0 -1)                      1:5       69.1  +1.81 -2.83
MgO        (0 0 1)     (1 1 -1)                     1:11       96.4  -0.03 -2.77
substrates that match: 3 of 29
```

```
F3: P1, a b c 10.120 11.208 11.220, angles 75.2 70.2 70.8, from DFT, at this ordering's positions with shared sites taken as one
substrate  face        film plane  cells, film:substrate  area (Å²)  film's strains (%)
Pt         (1 1 1)     (0 0 1)                      1:16      106.9  +2.85 -2.91
substrates that match: 1 of 29
```

```
S42: P1, a b c 6.804 10.533 15.932, angles 82.2 90.0 90.0, from DFT
substrate  face        film plane  cells, film:substrate  area (Å²)  film's strains (%)
GaAs       (1 1 1)     (0 1 0)                       1:8      110.6  +1.70 +0.30
Ge         (1 1 1)     (0 1 0)                       1:8      110.7  +1.78 +0.38
substrates that match: 2 of 29
```

```
S84: P1, a b c 6.843 8.886 18.335, angles 91.2 90.4 90.1, from DFT
substrates that match: 0 of 29
```

```
S78: P1, a b c 6.802 8.928 18.354, angles 89.5 90.0 90.0, from DFT
substrate  face        film plane  cells, film:substrate  area (Å²)  film's strains (%)
KCl        (0 0 1)     (0 0 1)                       2:6      116.5  -1.31 -2.85
substrates that match: 1 of 29
```

```
S75: P1, a b c 10.254 11.241 11.242, angles 74.7 69.5 69.3, from DFT
substrates that match: 0 of 29
```

```
S88: P1, a b c 6.845 9.420 10.364, angles 114.6 90.9 111.0, from DFT
substrate  face        film plane  cells, film:substrate  area (Å²)  film's strains (%)
Ge         (1 1 1)     (0 1 -1)                      1:5       69.2  +1.31 -1.27
GaAs       (1 1 1)     (0 1 -1)                      1:5       69.1  +1.22 -1.35
MgO        (0 0 1)     (1 0 -1)                     1:11       96.4  +0.58 -1.21
substrates that match: 3 of 29
```

```
S95: P1, a b c 6.801 10.713 16.650, angles 94.4 101.8 108.5, from DFT
substrate  face        film plane  cells, film:substrate  area (Å²)  film's strains (%)
GaAs       (1 1 1)     (0 0 1)                       1:5       69.1  +1.74 -1.72
Ge         (1 1 1)     (0 0 1)                       1:5       69.2  +1.82 -1.64
substrates that match: 2 of 29
```

```
S97: P1, a b c 6.802 10.715 16.668, angles 94.4 101.7 108.5, from DFT
substrate  face        film plane  cells, film:substrate  area (Å²)  film's strains (%)
GaAs       (1 1 1)     (0 0 1)                       1:5       69.1  +1.72 -1.74
Ge         (1 1 1)     (0 0 1)                       1:5       69.2  +1.81 -1.66
substrates that match: 2 of 29
```

Those substrates' conventional cells, in Å, as relaxed in r²SCAN+rVV10:
```
TiO2     P4_2/mnm  4.583 4.583 2.951
KCl      Fm-3m     6.230 6.230 6.230
Ge       Fd-3m     5.654 5.654 5.654
GaAs     F-43m     5.649 5.649 5.649
MgO      Fm-3m     4.187 4.187 4.187
Pt       Fm-3m     3.929 3.929 3.929
```
